# The melt: density, structure, diffusion, conductivity and viscosity: K7Na7Tl7Ag7Hg8O18, polymorph F1

The nominal charges in K7Na7Tl7Ag7Hg8O18 are K +1, Na +1, Tl +1, Ag +1, Hg +1 and O -2.

Classical molecular dynamics of the melt in a learned interatomic potential, with diffusion from mean squared displacements and viscosity from the Green–Kubo relation. A melt has no memory of a polymorph, so this holds for the composition. The box holds 432 atoms for 82 ps, so the melt cannot part into two liquids or lose a gas as a real one might, and diffusion in so small a box is somewhat too slow. The nuclei are classical, and the potential has no explicit electrons.

A box of 432 atoms was melted at 1360 K and drawn out into a cube. Copies were run at 1.05, 1.2 and 1.35 times 840 K, from which a slab of polymorph F1 showed signs of melting beside its melt in the runs on the crystal. The melting point may lie well below that. Each settled for 12 ps and was measured for 20 ps at zero pressure, and then ran for 50 ps at its mean volume with a weak thermostat. The time step was 2 fs.

A run is left out if it swelled to over 2.5 times the volume of the crystal at rest, as when something boils off, or if its volume drifted steadily by over 6% from the first three tenths of the measured stretch to the last three. So is any run hotter than one that swelled.

| T (K) | Volume over the crystal's | Drift (%) | Kept |
| --- | --- | --- | --- |
| 880 | 1.22 ± 0.01 | 0.0 | yes |
| 1010 | 1.22 ± 0.01 | -2.9 | yes |
| 1130 | 1.25 ± 0.01 | 0.3 | yes |

## Density and heat capacity

The enthalpy is measured from the crystal at rest, whose volume is 18.98 Å³ per atom. Errors are from five blocks, and are doubled, since a melt's blocks are correlated. The density is 1.66054 × 83.575/V, where 83.575 is the mean atomic mass.

| T set (K) | T found (K) | Enthalpy (meV/atom) | V (Å³/atom) | Density (g/cm³) |
| --- | --- | --- | --- | --- |
| 880 | 884 | 310.7 ± 4.8 | 23.10 ± 0.05 | 6.008 ± 0.012 |
| 1010 | 1001 | 353.3 ± 7.6 | 23.23 ± 0.26 | 5.974 ± 0.066 |
| 1130 | 1140 | 402.9 ± 6.1 | 23.76 ± 0.05 | 5.841 ± 0.012 |

A melt that is still settling, or boiling, shows a drift. These are successive tenths of each measured stretch, as the enthalpy and V.

| Tenth | 880 K | 1010 K | 1130 K |
| --- | --- | --- | --- |
| 1 | 298.8, 22.93 | 363.4, 23.68 | 417.8, 23.74 |
| 2 | 309.0, 23.32 | 364.5, 23.69 | 395.0, 23.63 |
| 3 | 313.3, 23.19 | 353.2, 23.44 | 400.7, 23.93 |
| 4 | 310.1, 22.90 | 342.9, 23.08 | 388.1, 23.66 |
| 5 | 312.1, 22.96 | 358.8, 23.10 | 406.6, 23.70 |
| 6 | 314.3, 23.24 | 362.7, 23.30 | 403.0, 23.85 |
| 7 | 317.6, 22.97 | 356.7, 23.27 | 402.9, 23.57 |
| 8 | 317.5, 23.14 | 340.4, 22.99 | 419.4, 23.87 |
| 9 | 311.3, 23.15 | 341.2, 22.84 | 399.1, 23.63 |
| 10 | 302.6, 23.18 | 348.8, 22.94 | 396.4, 24.01 |

A straight line's slope is Σ (T − T̄) y / Σ (T − T̄)², with the temperatures found, and its error is from the points' errors or their scatter, whichever is larger. With y = ln V the expansion is 3.67/32849 = 112 ± 32 × 10⁻⁶/K, and with y the enthalpy the heat capacity is 11833/32849 = 0.3602 meV/K per atom, or 4.18 ± 0.35 k.

## Structure

g(r) is the density of one element's atoms at a distance r from another's, over their mean density. It was gathered in steps of 0.05 Å, and is printed in steps of 0.1 Å from the first that isn't empty.

At 880 K:

| r (Å) | O–O | O–Na | O–K | O–Ag | O–Hg | O–Tl | Na–Na | Na–K | Na–Ag | Na–Hg | Na–Tl | K–K | K–Ag | K–Hg | K–Tl | Ag–Ag | Ag–Hg | Ag–Tl | Hg–Hg | Hg–Tl | Tl–Tl |
| --- | --- | --- | --- | --- | --- | --- | --- | --- | --- | --- | --- | --- | --- | --- | --- | --- | --- | --- | --- | --- | --- |
| 1.85 | 0 | 0.02 | 0 | 0.18 | 1.01 | 0.01 | 0 | 0 | 0 | 0 | 0 | 0 | 0 | 0 | 0 | 0 | 0 | 0 | 0 | 0 | 0 |
| 1.95 | 0 | 0.45 | 0 | 2.26 | 5.68 | 0.42 | 0 | 0 | 0 | 0 | 0 | 0 | 0 | 0 | 0 | 0 | 0 | 0 | 0 | 0 | 0 |
| 2.05 | 0 | 2.23 | 0 | 5.34 | 4.67 | 2.44 | 0 | 0 | 0 | 0 | 0 | 0 | 0 | 0 | 0 | 0 | 0 | 0 | 0 | 0 | 0 |
| 2.15 | 0 | 5.05 | 0.02 | 4.96 | 1.59 | 5.09 | 0 | 0 | 0 | 0 | 0 | 0 | 0 | 0 | 0 | 0 | 0 | 0 | 0 | 0 | 0 |
| 2.25 | 0 | 6.54 | 0.29 | 2.64 | 0.74 | 5.54 | 0 | 0 | 0 | 0 | 0 | 0 | 0 | 0 | 0 | 0 | 0 | 0 | 0 | 0 | 0 |
| 2.35 | 0 | 5.95 | 1.12 | 1.34 | 0.46 | 4.38 | 0.06 | 0 | 0 | 0 | 0 | 0 | 0 | 0 | 0 | 0.02 | 0 | 0 | 0 | 0 | 0 |
| 2.45 | 0 | 4.35 | 2.52 | 0.68 | 0.40 | 2.73 | 0.22 | 0.02 | 0.02 | 0 | 0 | 0 | 0 | 0 | 0 | 0.23 | 0.23 | 0.07 | 0.06 | 0 | 0 |
| 2.55 | 0.01 | 3.02 | 3.59 | 0.38 | 0.37 | 1.70 | 0.62 | 0.06 | 0.13 | 0.03 | 0.01 | 0 | 0.01 | 0 | 0 | 1.25 | 1.07 | 0.45 | 0.16 | 0.02 | 0 |
| 2.65 | 0.03 | 2.04 | 3.85 | 0.27 | 0.34 | 1.01 | 0.87 | 0.16 | 0.35 | 0.14 | 0.09 | 0.01 | 0.01 | 0 | 0 | 2.77 | 2.16 | 1.11 | 0.32 | 0.08 | 0 |
| 2.75 | 0.08 | 1.38 | 3.41 | 0.22 | 0.36 | 0.64 | 1.26 | 0.36 | 0.64 | 0.35 | 0.32 | 0.04 | 0.10 | 0.01 | 0 | 4.08 | 2.97 | 1.67 | 0.61 | 0.18 | 0.02 |
| 2.85 | 0.19 | 0.97 | 2.75 | 0.21 | 0.39 | 0.48 | 1.98 | 0.61 | 1.10 | 0.81 | 0.72 | 0.14 | 0.25 | 0.10 | 0.04 | 3.85 | 3.05 | 2.19 | 0.99 | 0.39 | 0.09 |
| 2.95 | 0.39 | 0.71 | 2.17 | 0.22 | 0.37 | 0.37 | 2.32 | 0.96 | 1.37 | 1.29 | 1.27 | 0.20 | 0.53 | 0.28 | 0.14 | 3.72 | 2.87 | 2.27 | 1.26 | 0.70 | 0.22 |
| 3.05 | 0.62 | 0.55 | 1.63 | 0.21 | 0.43 | 0.34 | 2.43 | 1.24 | 1.51 | 1.70 | 1.95 | 0.53 | 0.98 | 0.62 | 0.43 | 2.92 | 2.58 | 2.37 | 1.62 | 1.04 | 0.52 |
| 3.15 | 0.91 | 0.46 | 1.32 | 0.24 | 0.46 | 0.32 | 2.38 | 1.60 | 1.72 | 2.05 | 2.25 | 0.80 | 1.31 | 1.13 | 0.92 | 2.14 | 2.18 | 2.38 | 1.65 | 1.40 | 0.94 |
| 3.25 | 1.25 | 0.42 | 0.97 | 0.29 | 0.47 | 0.29 | 2.29 | 1.77 | 1.70 | 2.10 | 2.44 | 1.00 | 1.55 | 1.53 | 1.37 | 1.64 | 1.79 | 2.29 | 1.64 | 1.57 | 1.43 |
| 3.35 | 1.42 | 0.38 | 0.85 | 0.33 | 0.55 | 0.29 | 2.02 | 1.91 | 1.56 | 2.15 | 2.33 | 1.18 | 1.73 | 1.99 | 1.87 | 1.32 | 1.58 | 2.27 | 1.65 | 1.77 | 1.70 |
| 3.45 | 1.48 | 0.34 | 0.65 | 0.39 | 0.60 | 0.32 | 1.70 | 1.89 | 1.36 | 2.03 | 2.10 | 1.16 | 1.81 | 2.36 | 2.25 | 1.04 | 1.38 | 1.98 | 1.62 | 1.84 | 1.88 |
| 3.55 | 1.58 | 0.34 | 0.61 | 0.49 | 0.67 | 0.39 | 1.57 | 1.88 | 1.26 | 1.91 | 1.90 | 1.42 | 1.73 | 2.29 | 2.30 | 0.93 | 1.12 | 1.74 | 1.49 | 1.73 | 1.84 |
| 3.65 | 1.64 | 0.37 | 0.56 | 0.55 | 0.77 | 0.41 | 1.52 | 1.72 | 1.12 | 1.63 | 1.59 | 1.51 | 1.61 | 2.15 | 2.32 | 0.81 | 1.08 | 1.52 | 1.34 | 1.53 | 1.79 |
| 3.75 | 1.58 | 0.41 | 0.53 | 0.58 | 0.81 | 0.47 | 1.15 | 1.50 | 1.04 | 1.49 | 1.41 | 1.44 | 1.43 | 2.07 | 2.24 | 0.72 | 0.96 | 1.43 | 1.34 | 1.54 | 1.60 |
| 3.85 | 1.88 | 0.43 | 0.52 | 0.69 | 0.88 | 0.56 | 1.27 | 1.36 | 0.92 | 1.30 | 1.26 | 1.37 | 1.32 | 1.99 | 2.07 | 0.71 | 0.85 | 1.20 | 1.21 | 1.28 | 1.39 |
| 3.95 | 2.09 | 0.47 | 0.52 | 0.78 | 0.92 | 0.65 | 1.12 | 1.30 | 0.84 | 1.23 | 1.06 | 1.33 | 1.21 | 1.79 | 1.87 | 0.75 | 0.76 | 1.05 | 1.04 | 1.19 | 1.28 |
| 4.05 | 1.93 | 0.53 | 0.52 | 0.88 | 1.00 | 0.66 | 1.09 | 1.26 | 0.87 | 1.04 | 1.00 | 1.17 | 1.16 | 1.51 | 1.60 | 0.68 | 0.77 | 0.91 | 1.07 | 1.13 | 1.14 |
| 4.15 | 1.60 | 0.64 | 0.57 | 0.94 | 1.05 | 0.75 | 0.92 | 1.12 | 0.83 | 0.94 | 0.91 | 1.16 | 0.98 | 1.33 | 1.52 | 0.66 | 0.73 | 0.89 | 0.87 | 1.05 | 1.02 |
| 4.25 | 1.36 | 0.72 | 0.62 | 1.09 | 1.07 | 0.84 | 1.02 | 1.01 | 0.83 | 0.86 | 0.88 | 1.16 | 0.85 | 1.27 | 1.34 | 0.72 | 0.74 | 0.77 | 0.85 | 0.93 | 0.84 |
| 4.35 | 1.17 | 0.85 | 0.67 | 1.13 | 1.11 | 0.86 | 1.07 | 0.99 | 0.80 | 0.75 | 0.83 | 1.02 | 0.86 | 1.08 | 1.18 | 0.75 | 0.68 | 0.82 | 0.80 | 0.92 | 0.81 |
| 4.45 | 1.03 | 0.88 | 0.73 | 1.23 | 1.14 | 0.97 | 1.00 | 1.02 | 0.66 | 0.68 | 0.82 | 0.87 | 0.80 | 0.99 | 1.09 | 0.71 | 0.66 | 0.77 | 0.81 | 0.81 | 0.85 |
| 4.55 | 0.95 | 1.06 | 0.80 | 1.32 | 1.20 | 1.06 | 0.88 | 0.91 | 0.68 | 0.59 | 0.77 | 0.87 | 0.79 | 0.91 | 1.01 | 0.79 | 0.76 | 0.71 | 0.78 | 0.79 | 0.70 |
| 4.65 | 0.85 | 1.12 | 0.87 | 1.37 | 1.27 | 1.07 | 0.80 | 0.91 | 0.59 | 0.61 | 0.69 | 0.82 | 0.76 | 0.81 | 0.98 | 0.92 | 0.78 | 0.76 | 0.79 | 0.84 | 0.79 |
| 4.75 | 0.80 | 1.21 | 0.94 | 1.40 | 1.29 | 1.15 | 0.82 | 0.94 | 0.62 | 0.59 | 0.66 | 0.74 | 0.76 | 0.70 | 0.90 | 1.02 | 0.86 | 0.76 | 0.74 | 0.77 | 0.69 |
| 4.85 | 0.77 | 1.25 | 1.04 | 1.46 | 1.23 | 1.20 | 0.88 | 1.00 | 0.55 | 0.60 | 0.61 | 0.75 | 0.77 | 0.69 | 0.89 | 0.97 | 0.84 | 0.80 | 0.83 | 0.79 | 0.63 |
| 4.95 | 0.75 | 1.32 | 1.04 | 1.33 | 1.26 | 1.23 | 0.68 | 0.95 | 0.62 | 0.64 | 0.60 | 0.77 | 0.72 | 0.66 | 0.79 | 1.03 | 0.87 | 0.82 | 0.80 | 0.81 | 0.62 |
| 5.05 | 0.74 | 1.32 | 1.13 | 1.30 | 1.24 | 1.26 | 0.70 | 0.90 | 0.66 | 0.61 | 0.59 | 0.75 | 0.71 | 0.65 | 0.79 | 1.04 | 0.92 | 0.85 | 0.84 | 0.83 | 0.60 |
| 5.15 | 0.75 | 1.34 | 1.19 | 1.21 | 1.20 | 1.29 | 0.68 | 0.88 | 0.68 | 0.69 | 0.60 | 0.70 | 0.74 | 0.65 | 0.73 | 1.08 | 0.96 | 0.95 | 0.85 | 0.81 | 0.67 |
| 5.25 | 0.74 | 1.30 | 1.25 | 1.13 | 1.21 | 1.30 | 0.68 | 0.89 | 0.81 | 0.75 | 0.65 | 0.80 | 0.77 | 0.64 | 0.71 | 1.22 | 1.02 | 0.96 | 0.83 | 0.89 | 0.66 |
| 5.35 | 0.73 | 1.27 | 1.25 | 1.03 | 1.12 | 1.22 | 0.73 | 0.85 | 0.87 | 0.80 | 0.68 | 0.76 | 0.79 | 0.68 | 0.72 | 1.20 | 1.06 | 0.96 | 0.91 | 0.94 | 0.63 |
| 5.45 | 0.74 | 1.26 | 1.29 | 1.01 | 1.10 | 1.21 | 0.77 | 0.86 | 0.92 | 0.81 | 0.72 | 0.86 | 0.82 | 0.65 | 0.72 | 1.20 | 1.04 | 1.06 | 0.87 | 0.95 | 0.69 |
| 5.55 | 0.75 | 1.15 | 1.29 | 0.95 | 1.03 | 1.19 | 0.82 | 0.88 | 0.98 | 0.90 | 0.76 | 0.77 | 0.86 | 0.78 | 0.74 | 1.19 | 1.04 | 1.10 | 1.00 | 0.98 | 0.70 |
| 5.65 | 0.77 | 1.14 | 1.25 | 0.92 | 1.06 | 1.09 | 0.86 | 0.86 | 1.06 | 0.98 | 0.86 | 0.83 | 0.92 | 0.83 | 0.74 | 1.24 | 1.10 | 1.16 | 0.99 | 1.03 | 0.76 |
| 5.75 | 0.80 | 1.10 | 1.21 | 0.89 | 0.99 | 1.06 | 0.92 | 0.90 | 1.15 | 0.99 | 0.93 | 0.83 | 1.01 | 0.85 | 0.79 | 1.17 | 1.10 | 1.17 | 0.92 | 1.07 | 0.84 |
| 5.85 | 0.85 | 1.05 | 1.16 | 0.86 | 0.98 | 1.03 | 1.03 | 0.95 | 1.17 | 1.04 | 1.01 | 0.83 | 1.01 | 0.95 | 0.83 | 1.13 | 1.12 | 1.19 | 1.02 | 1.11 | 0.86 |
| 5.95 | 0.88 | 1.02 | 1.10 | 0.87 | 0.97 | 0.99 | 1.06 | 0.94 | 1.17 | 1.10 | 1.04 | 0.91 | 1.11 | 0.95 | 0.82 | 1.19 | 1.10 | 1.18 | 1.04 | 1.14 | 0.90 |

At 1010 K:

| r (Å) | O–O | O–Na | O–K | O–Ag | O–Hg | O–Tl | Na–Na | Na–K | Na–Ag | Na–Hg | Na–Tl | K–K | K–Ag | K–Hg | K–Tl | Ag–Ag | Ag–Hg | Ag–Tl | Hg–Hg | Hg–Tl | Tl–Tl |
| --- | --- | --- | --- | --- | --- | --- | --- | --- | --- | --- | --- | --- | --- | --- | --- | --- | --- | --- | --- | --- | --- |
| 1.75 | 0 | 0 | 0 | 0 | 0.02 | 0 | 0 | 0 | 0 | 0 | 0 | 0 | 0 | 0 | 0 | 0 | 0 | 0 | 0 | 0 | 0 |
| 1.85 | 0 | 0.05 | 0 | 0.12 | 1.03 | 0.05 | 0 | 0 | 0 | 0 | 0 | 0 | 0 | 0 | 0 | 0 | 0 | 0 | 0 | 0 | 0 |
| 1.95 | 0 | 0.60 | 0 | 1.56 | 5.03 | 0.85 | 0 | 0 | 0 | 0 | 0 | 0 | 0 | 0 | 0 | 0 | 0 | 0 | 0 | 0 | 0 |
| 2.05 | 0 | 2.36 | 0 | 3.82 | 4.45 | 3.50 | 0 | 0 | 0 | 0 | 0 | 0 | 0 | 0 | 0 | 0 | 0 | 0 | 0 | 0 | 0 |
| 2.15 | 0 | 5.00 | 0.06 | 3.64 | 1.92 | 5.74 | 0 | 0 | 0 | 0 | 0 | 0 | 0 | 0 | 0 | 0 | 0 | 0 | 0 | 0 | 0 |
| 2.25 | 0 | 6.01 | 0.43 | 2.41 | 0.97 | 5.42 | 0.04 | 0 | 0 | 0 | 0 | 0 | 0 | 0 | 0 | 0 | 0 | 0 | 0 | 0 | 0 |
| 2.35 | 0 | 5.47 | 1.30 | 1.44 | 0.66 | 3.96 | 0.06 | 0 | 0 | 0 | 0 | 0 | 0 | 0 | 0 | 0.06 | 0.01 | 0 | 0 | 0 | 0 |
| 2.45 | 0 | 4.22 | 2.62 | 0.78 | 0.46 | 2.58 | 0.21 | 0.02 | 0.03 | 0.01 | 0.01 | 0 | 0 | 0 | 0 | 0.45 | 0.33 | 0.12 | 0.12 | 0 | 0 |
| 2.55 | 0.01 | 2.91 | 3.56 | 0.50 | 0.43 | 1.49 | 0.44 | 0.08 | 0.11 | 0.06 | 0.03 | 0 | 0 | 0 | 0 | 1.95 | 1.59 | 0.46 | 0.25 | 0.02 | 0 |
| 2.65 | 0.04 | 2.05 | 3.62 | 0.35 | 0.39 | 1.02 | 0.77 | 0.20 | 0.36 | 0.22 | 0.14 | 0.02 | 0.02 | 0 | 0 | 4.72 | 3.08 | 1.04 | 0.45 | 0.09 | 0 |
| 2.75 | 0.09 | 1.40 | 3.28 | 0.28 | 0.36 | 0.67 | 1.07 | 0.44 | 0.56 | 0.50 | 0.40 | 0.05 | 0.11 | 0.03 | 0 | 5.73 | 4.11 | 1.42 | 0.86 | 0.22 | 0.03 |
| 2.85 | 0.23 | 0.96 | 2.72 | 0.26 | 0.39 | 0.49 | 1.52 | 0.70 | 0.79 | 0.91 | 0.86 | 0.21 | 0.25 | 0.10 | 0.07 | 6.00 | 4.00 | 1.79 | 1.14 | 0.44 | 0.12 |
| 2.95 | 0.42 | 0.71 | 2.10 | 0.25 | 0.38 | 0.40 | 1.81 | 1.05 | 1.02 | 1.31 | 1.44 | 0.29 | 0.48 | 0.35 | 0.19 | 5.13 | 3.62 | 1.72 | 1.37 | 0.71 | 0.29 |
| 3.05 | 0.68 | 0.61 | 1.71 | 0.26 | 0.43 | 0.36 | 1.90 | 1.39 | 1.13 | 1.80 | 1.94 | 0.52 | 0.74 | 0.71 | 0.58 | 4.34 | 3.08 | 1.86 | 1.68 | 1.08 | 0.70 |
| 3.15 | 0.95 | 0.48 | 1.35 | 0.28 | 0.44 | 0.33 | 2.07 | 1.54 | 1.22 | 1.85 | 2.12 | 0.80 | 0.90 | 1.17 | 0.98 | 3.26 | 2.68 | 1.88 | 1.59 | 1.28 | 1.25 |
| 3.25 | 1.22 | 0.46 | 1.11 | 0.30 | 0.45 | 0.31 | 1.80 | 1.82 | 1.23 | 2.08 | 2.27 | 0.98 | 1.11 | 1.53 | 1.58 | 2.66 | 2.10 | 1.71 | 1.67 | 1.38 | 1.68 |
| 3.35 | 1.38 | 0.41 | 0.91 | 0.34 | 0.50 | 0.36 | 2.01 | 1.84 | 1.27 | 2.12 | 2.20 | 1.18 | 1.29 | 1.89 | 1.97 | 2.14 | 1.82 | 1.62 | 1.57 | 1.57 | 2.00 |
| 3.45 | 1.61 | 0.40 | 0.79 | 0.38 | 0.57 | 0.38 | 1.69 | 1.93 | 1.16 | 1.85 | 2.19 | 1.44 | 1.29 | 2.00 | 2.32 | 1.65 | 1.49 | 1.41 | 1.54 | 1.49 | 1.89 |
| 3.55 | 1.67 | 0.38 | 0.67 | 0.42 | 0.60 | 0.42 | 1.59 | 1.87 | 1.10 | 1.74 | 1.92 | 1.33 | 1.32 | 2.07 | 2.35 | 1.39 | 1.29 | 1.42 | 1.32 | 1.48 | 1.80 |
| 3.65 | 1.67 | 0.43 | 0.63 | 0.49 | 0.67 | 0.45 | 1.54 | 1.81 | 1.02 | 1.55 | 1.76 | 1.34 | 1.27 | 2.03 | 2.29 | 1.22 | 1.17 | 1.34 | 1.23 | 1.45 | 1.79 |
| 3.75 | 1.65 | 0.43 | 0.63 | 0.56 | 0.74 | 0.50 | 1.20 | 1.75 | 0.94 | 1.49 | 1.49 | 1.53 | 1.14 | 1.93 | 2.19 | 1.18 | 1.03 | 1.03 | 1.21 | 1.30 | 1.79 |
| 3.85 | 1.88 | 0.47 | 0.55 | 0.63 | 0.81 | 0.53 | 1.25 | 1.42 | 0.84 | 1.28 | 1.43 | 1.44 | 1.05 | 1.71 | 1.98 | 0.98 | 0.95 | 0.93 | 1.12 | 1.21 | 1.50 |
| 3.95 | 2.02 | 0.53 | 0.60 | 0.69 | 0.85 | 0.63 | 1.12 | 1.43 | 0.71 | 1.20 | 1.28 | 1.43 | 0.97 | 1.60 | 1.85 | 0.94 | 0.94 | 0.88 | 1.02 | 1.08 | 1.47 |
| 4.05 | 1.86 | 0.57 | 0.61 | 0.78 | 0.95 | 0.66 | 1.10 | 1.28 | 0.72 | 1.01 | 1.16 | 1.28 | 0.88 | 1.45 | 1.74 | 0.87 | 0.92 | 0.85 | 0.99 | 1.00 | 1.41 |
| 4.15 | 1.61 | 0.67 | 0.63 | 0.86 | 0.96 | 0.75 | 1.17 | 1.25 | 0.73 | 0.94 | 1.08 | 1.31 | 0.88 | 1.33 | 1.39 | 0.92 | 0.86 | 0.73 | 0.97 | 0.91 | 1.27 |
| 4.25 | 1.32 | 0.73 | 0.67 | 0.96 | 1.01 | 0.82 | 0.98 | 1.10 | 0.67 | 0.89 | 1.00 | 1.19 | 0.74 | 1.19 | 1.33 | 0.99 | 0.91 | 0.74 | 0.89 | 0.84 | 1.08 |
| 4.35 | 1.16 | 0.82 | 0.71 | 1.03 | 1.04 | 0.91 | 0.93 | 1.08 | 0.71 | 0.72 | 0.92 | 1.18 | 0.75 | 1.12 | 1.30 | 0.99 | 0.84 | 0.72 | 0.93 | 0.80 | 1.07 |
| 4.45 | 1.05 | 0.92 | 0.76 | 1.09 | 1.08 | 0.97 | 0.93 | 0.98 | 0.61 | 0.71 | 0.83 | 0.95 | 0.79 | 0.95 | 1.15 | 1.06 | 0.86 | 0.69 | 0.92 | 0.82 | 0.91 |
| 4.55 | 0.93 | 1.03 | 0.81 | 1.19 | 1.14 | 1.05 | 0.85 | 0.91 | 0.63 | 0.62 | 0.85 | 0.94 | 0.68 | 0.89 | 1.03 | 1.08 | 0.90 | 0.68 | 0.85 | 0.77 | 0.87 |
| 4.65 | 0.89 | 1.07 | 0.87 | 1.24 | 1.19 | 1.15 | 0.91 | 0.94 | 0.62 | 0.64 | 0.70 | 0.91 | 0.71 | 0.78 | 1.03 | 1.31 | 1.04 | 0.73 | 0.91 | 0.73 | 0.79 |
| 4.75 | 0.84 | 1.18 | 0.98 | 1.29 | 1.23 | 1.18 | 0.85 | 0.91 | 0.57 | 0.61 | 0.61 | 0.92 | 0.69 | 0.77 | 0.98 | 1.35 | 0.98 | 0.71 | 0.87 | 0.76 | 0.69 |
| 4.85 | 0.80 | 1.23 | 1.00 | 1.26 | 1.19 | 1.27 | 0.80 | 0.87 | 0.64 | 0.66 | 0.64 | 0.87 | 0.69 | 0.71 | 0.84 | 1.44 | 1.09 | 0.78 | 0.90 | 0.77 | 0.66 |
| 4.95 | 0.79 | 1.25 | 1.09 | 1.21 | 1.23 | 1.28 | 0.75 | 0.90 | 0.63 | 0.62 | 0.63 | 0.84 | 0.64 | 0.66 | 0.85 | 1.53 | 1.15 | 0.72 | 1.00 | 0.77 | 0.69 |
| 5.05 | 0.75 | 1.32 | 1.14 | 1.16 | 1.19 | 1.30 | 0.75 | 0.87 | 0.71 | 0.66 | 0.63 | 0.84 | 0.66 | 0.60 | 0.78 | 1.56 | 1.20 | 0.82 | 0.93 | 0.77 | 0.60 |
| 5.15 | 0.76 | 1.36 | 1.20 | 1.08 | 1.20 | 1.34 | 0.72 | 0.82 | 0.72 | 0.71 | 0.62 | 0.84 | 0.68 | 0.63 | 0.77 | 1.54 | 1.28 | 0.90 | 0.95 | 0.81 | 0.69 |
| 5.25 | 0.79 | 1.33 | 1.23 | 1.04 | 1.15 | 1.28 | 0.75 | 0.85 | 0.78 | 0.77 | 0.60 | 0.81 | 0.70 | 0.64 | 0.73 | 1.67 | 1.28 | 0.94 | 1.02 | 0.84 | 0.69 |
| 5.35 | 0.74 | 1.30 | 1.27 | 1.00 | 1.10 | 1.27 | 0.78 | 0.85 | 0.80 | 0.79 | 0.61 | 0.93 | 0.76 | 0.67 | 0.66 | 1.75 | 1.32 | 0.96 | 1.00 | 0.89 | 0.69 |
| 5.45 | 0.75 | 1.26 | 1.28 | 0.93 | 1.07 | 1.24 | 0.78 | 0.86 | 0.88 | 0.82 | 0.68 | 0.82 | 0.80 | 0.71 | 0.70 | 1.67 | 1.29 | 0.99 | 1.04 | 0.89 | 0.81 |
| 5.55 | 0.79 | 1.21 | 1.25 | 0.90 | 1.04 | 1.18 | 0.82 | 0.86 | 0.96 | 0.89 | 0.72 | 0.89 | 0.77 | 0.75 | 0.70 | 1.55 | 1.27 | 0.99 | 1.05 | 1.01 | 0.83 |
| 5.65 | 0.82 | 1.16 | 1.26 | 0.87 | 1.01 | 1.13 | 0.86 | 0.91 | 0.95 | 0.93 | 0.82 | 0.90 | 0.82 | 0.77 | 0.75 | 1.50 | 1.29 | 1.11 | 1.05 | 1.00 | 0.93 |
| 5.75 | 0.83 | 1.12 | 1.21 | 0.84 | 0.98 | 1.12 | 0.98 | 0.90 | 1.01 | 1.01 | 0.84 | 0.89 | 0.83 | 0.82 | 0.75 | 1.41 | 1.22 | 1.13 | 1.05 | 1.03 | 0.86 |
| 5.85 | 0.86 | 1.07 | 1.16 | 0.85 | 0.96 | 1.04 | 1.00 | 0.91 | 1.03 | 1.10 | 0.90 | 0.90 | 0.90 | 0.84 | 0.76 | 1.35 | 1.23 | 1.20 | 1.07 | 1.04 | 0.99 |
| 5.95 | 0.90 | 1.03 | 1.13 | 0.82 | 0.94 | 0.99 | 1.06 | 0.98 | 1.00 | 1.10 | 1.00 | 0.97 | 0.98 | 0.91 | 0.83 | 1.30 | 1.18 | 1.18 | 1.06 | 1.08 | 0.99 |

At 1130 K:

| r (Å) | O–O | O–Na | O–K | O–Ag | O–Hg | O–Tl | Na–Na | Na–K | Na–Ag | Na–Hg | Na–Tl | K–K | K–Ag | K–Hg | K–Tl | Ag–Ag | Ag–Hg | Ag–Tl | Hg–Hg | Hg–Tl | Tl–Tl |
| --- | --- | --- | --- | --- | --- | --- | --- | --- | --- | --- | --- | --- | --- | --- | --- | --- | --- | --- | --- | --- | --- |
| 1.75 | 0 | 0 | 0 | 0 | 0.02 | 0 | 0 | 0 | 0 | 0 | 0 | 0 | 0 | 0 | 0 | 0 | 0 | 0 | 0 | 0 | 0 |
| 1.85 | 0 | 0.08 | 0 | 0.24 | 1.50 | 0.02 | 0 | 0 | 0 | 0 | 0 | 0 | 0 | 0 | 0 | 0 | 0 | 0 | 0 | 0 | 0 |
| 1.95 | 0 | 0.71 | 0 | 1.69 | 6.35 | 0.58 | 0 | 0 | 0 | 0 | 0 | 0 | 0 | 0 | 0 | 0 | 0 | 0 | 0 | 0 | 0 |
| 2.05 | 0 | 2.71 | 0 | 3.70 | 5.35 | 2.60 | 0 | 0 | 0 | 0 | 0 | 0 | 0 | 0 | 0 | 0 | 0 | 0 | 0 | 0 | 0 |
| 2.15 | 0 | 4.92 | 0.09 | 3.91 | 2.06 | 4.78 | 0.01 | 0 | 0 | 0 | 0 | 0 | 0 | 0 | 0 | 0 | 0 | 0 | 0 | 0 | 0 |
| 2.25 | 0 | 5.92 | 0.53 | 2.67 | 0.89 | 4.75 | 0.02 | 0 | 0 | 0 | 0 | 0 | 0 | 0 | 0 | 0 | 0 | 0 | 0 | 0 | 0 |
| 2.35 | 0 | 5.10 | 1.47 | 1.57 | 0.59 | 3.54 | 0.18 | 0 | 0.01 | 0.01 | 0 | 0 | 0 | 0 | 0 | 0.03 | 0.02 | 0.01 | 0 | 0 | 0 |
| 2.45 | 0 | 3.95 | 2.69 | 0.92 | 0.47 | 2.40 | 0.26 | 0.02 | 0.05 | 0.01 | 0.01 | 0 | 0 | 0 | 0 | 0.65 | 0.30 | 0.11 | 0.02 | 0 | 0 |
| 2.55 | 0.02 | 2.93 | 3.45 | 0.61 | 0.40 | 1.58 | 0.59 | 0.12 | 0.11 | 0.08 | 0.05 | 0.01 | 0 | 0 | 0 | 2.30 | 1.30 | 0.58 | 0.11 | 0.03 | 0 |
| 2.65 | 0.05 | 2.12 | 3.59 | 0.43 | 0.39 | 1.09 | 0.97 | 0.25 | 0.36 | 0.27 | 0.13 | 0.02 | 0.04 | 0.01 | 0 | 4.64 | 2.40 | 1.22 | 0.35 | 0.08 | 0.04 |
| 2.75 | 0.09 | 1.40 | 3.24 | 0.35 | 0.34 | 0.74 | 1.22 | 0.41 | 0.51 | 0.58 | 0.40 | 0.05 | 0.15 | 0.06 | 0.01 | 5.37 | 2.94 | 1.85 | 0.64 | 0.23 | 0.04 |
| 2.85 | 0.22 | 1.05 | 2.57 | 0.31 | 0.38 | 0.56 | 1.60 | 0.65 | 0.80 | 0.92 | 0.88 | 0.23 | 0.31 | 0.17 | 0.10 | 5.62 | 3.23 | 2.04 | 0.85 | 0.47 | 0.19 |
| 2.95 | 0.41 | 0.83 | 2.05 | 0.31 | 0.36 | 0.50 | 1.72 | 0.94 | 1.01 | 1.34 | 1.50 | 0.38 | 0.49 | 0.38 | 0.25 | 4.97 | 2.88 | 2.14 | 1.30 | 0.79 | 0.44 |
| 3.05 | 0.62 | 0.61 | 1.63 | 0.29 | 0.41 | 0.40 | 1.95 | 1.21 | 1.22 | 1.83 | 1.93 | 0.54 | 0.85 | 0.82 | 0.51 | 4.06 | 2.55 | 2.13 | 1.36 | 1.15 | 0.73 |
| 3.15 | 0.79 | 0.52 | 1.33 | 0.31 | 0.43 | 0.39 | 1.83 | 1.46 | 1.27 | 2.09 | 2.25 | 0.95 | 1.06 | 1.24 | 0.90 | 3.32 | 2.32 | 2.13 | 1.44 | 1.40 | 1.20 |
| 3.25 | 1.06 | 0.49 | 1.09 | 0.34 | 0.47 | 0.39 | 2.02 | 1.79 | 1.20 | 1.99 | 2.39 | 1.03 | 1.22 | 1.52 | 1.29 | 2.56 | 1.90 | 1.90 | 1.40 | 1.59 | 1.46 |
| 3.35 | 1.25 | 0.45 | 0.93 | 0.35 | 0.55 | 0.41 | 1.99 | 1.81 | 1.18 | 2.04 | 2.22 | 1.26 | 1.35 | 2.07 | 1.54 | 2.06 | 1.61 | 1.82 | 1.40 | 1.73 | 1.79 |
| 3.45 | 1.31 | 0.41 | 0.78 | 0.40 | 0.57 | 0.44 | 1.74 | 1.80 | 1.17 | 1.91 | 2.19 | 1.52 | 1.39 | 2.11 | 1.74 | 1.75 | 1.40 | 1.49 | 1.40 | 1.69 | 1.82 |
| 3.55 | 1.45 | 0.40 | 0.72 | 0.49 | 0.62 | 0.46 | 1.54 | 1.80 | 1.07 | 1.82 | 1.97 | 1.54 | 1.32 | 2.23 | 1.90 | 1.42 | 1.14 | 1.50 | 1.29 | 1.66 | 2.01 |
| 3.65 | 1.49 | 0.42 | 0.66 | 0.53 | 0.68 | 0.53 | 1.49 | 1.62 | 0.96 | 1.71 | 1.88 | 1.62 | 1.28 | 2.12 | 1.86 | 1.25 | 1.12 | 1.30 | 1.23 | 1.49 | 1.85 |
| 3.75 | 1.64 | 0.46 | 0.60 | 0.54 | 0.71 | 0.55 | 1.31 | 1.67 | 0.90 | 1.47 | 1.64 | 1.63 | 1.24 | 2.00 | 1.75 | 1.18 | 1.03 | 1.27 | 1.03 | 1.44 | 1.83 |
| 3.85 | 1.95 | 0.46 | 0.62 | 0.67 | 0.77 | 0.63 | 1.15 | 1.45 | 0.84 | 1.39 | 1.41 | 1.47 | 1.10 | 1.87 | 1.64 | 1.08 | 0.88 | 1.03 | 1.05 | 1.34 | 1.56 |
| 3.95 | 2.07 | 0.53 | 0.59 | 0.79 | 0.89 | 0.64 | 1.10 | 1.33 | 0.73 | 1.23 | 1.37 | 1.63 | 1.02 | 1.69 | 1.52 | 0.91 | 0.81 | 0.94 | 0.99 | 1.22 | 1.40 |
| 4.05 | 1.94 | 0.57 | 0.59 | 0.78 | 0.89 | 0.74 | 1.06 | 1.25 | 0.81 | 1.02 | 1.14 | 1.52 | 0.93 | 1.57 | 1.45 | 0.98 | 0.85 | 0.88 | 0.88 | 1.08 | 1.27 |
| 4.15 | 1.59 | 0.65 | 0.59 | 0.90 | 0.94 | 0.80 | 0.96 | 1.22 | 0.74 | 0.99 | 1.08 | 1.26 | 0.93 | 1.46 | 1.22 | 0.93 | 0.81 | 0.83 | 0.93 | 0.98 | 1.24 |
| 4.25 | 1.37 | 0.74 | 0.66 | 0.99 | 0.99 | 0.85 | 1.06 | 1.09 | 0.73 | 0.81 | 1.09 | 1.17 | 0.89 | 1.27 | 1.12 | 0.91 | 0.80 | 0.85 | 0.85 | 0.97 | 1.21 |
| 4.35 | 1.23 | 0.80 | 0.70 | 1.02 | 1.03 | 0.91 | 0.96 | 1.01 | 0.72 | 0.75 | 1.02 | 1.11 | 0.81 | 1.20 | 1.11 | 0.94 | 0.81 | 0.79 | 0.88 | 0.90 | 1.07 |
| 4.45 | 1.11 | 0.88 | 0.77 | 1.16 | 1.06 | 0.96 | 0.92 | 1.06 | 0.66 | 0.69 | 0.88 | 1.10 | 0.85 | 1.05 | 1.03 | 0.98 | 0.81 | 0.80 | 0.82 | 0.89 | 0.91 |
| 4.55 | 1.01 | 0.96 | 0.81 | 1.22 | 1.14 | 1.05 | 0.87 | 0.98 | 0.68 | 0.60 | 0.89 | 0.97 | 0.73 | 0.98 | 0.94 | 1.09 | 0.89 | 0.77 | 0.77 | 0.87 | 0.98 |
| 4.65 | 0.95 | 1.06 | 0.88 | 1.25 | 1.17 | 1.12 | 0.78 | 0.96 | 0.60 | 0.61 | 0.81 | 0.97 | 0.72 | 0.89 | 0.97 | 1.17 | 0.88 | 0.77 | 0.80 | 0.81 | 0.85 |
| 4.75 | 0.86 | 1.13 | 0.92 | 1.28 | 1.21 | 1.17 | 0.84 | 0.89 | 0.66 | 0.57 | 0.75 | 0.90 | 0.74 | 0.76 | 0.89 | 1.19 | 0.94 | 0.80 | 0.78 | 0.86 | 0.77 |
| 4.85 | 0.83 | 1.23 | 0.98 | 1.25 | 1.23 | 1.20 | 0.77 | 0.88 | 0.59 | 0.58 | 0.68 | 0.93 | 0.72 | 0.76 | 0.79 | 1.28 | 0.96 | 0.80 | 0.83 | 0.81 | 0.72 |
| 4.95 | 0.80 | 1.24 | 1.07 | 1.21 | 1.23 | 1.20 | 0.73 | 0.95 | 0.66 | 0.61 | 0.70 | 0.90 | 0.73 | 0.72 | 0.77 | 1.29 | 0.97 | 0.87 | 0.82 | 0.81 | 0.74 |
| 5.05 | 0.79 | 1.31 | 1.12 | 1.18 | 1.24 | 1.22 | 0.69 | 0.91 | 0.68 | 0.64 | 0.66 | 0.86 | 0.71 | 0.66 | 0.71 | 1.45 | 1.04 | 0.85 | 0.82 | 0.87 | 0.71 |
| 5.15 | 0.77 | 1.29 | 1.16 | 1.13 | 1.22 | 1.21 | 0.69 | 0.87 | 0.73 | 0.69 | 0.69 | 0.85 | 0.73 | 0.71 | 0.75 | 1.51 | 1.09 | 0.96 | 0.91 | 0.88 | 0.76 |
| 5.25 | 0.79 | 1.27 | 1.19 | 1.06 | 1.19 | 1.25 | 0.79 | 0.86 | 0.75 | 0.68 | 0.70 | 0.92 | 0.76 | 0.72 | 0.69 | 1.53 | 1.12 | 0.95 | 0.87 | 0.87 | 0.80 |
| 5.35 | 0.77 | 1.26 | 1.20 | 1.05 | 1.19 | 1.26 | 0.79 | 0.83 | 0.84 | 0.75 | 0.70 | 0.85 | 0.74 | 0.69 | 0.66 | 1.44 | 1.13 | 1.02 | 0.89 | 0.89 | 0.75 |
| 5.45 | 0.81 | 1.21 | 1.22 | 0.98 | 1.14 | 1.22 | 0.83 | 0.81 | 0.92 | 0.82 | 0.77 | 0.91 | 0.78 | 0.71 | 0.69 | 1.49 | 1.16 | 1.00 | 0.98 | 0.95 | 0.79 |
| 5.55 | 0.81 | 1.20 | 1.23 | 0.95 | 1.09 | 1.14 | 0.79 | 0.81 | 0.97 | 0.87 | 0.81 | 0.85 | 0.83 | 0.75 | 0.67 | 1.46 | 1.15 | 1.10 | 0.92 | 1.00 | 0.80 |
| 5.65 | 0.76 | 1.11 | 1.22 | 0.93 | 1.07 | 1.13 | 0.82 | 0.87 | 0.99 | 0.95 | 0.90 | 0.90 | 0.83 | 0.79 | 0.72 | 1.39 | 1.21 | 1.05 | 0.93 | 1.01 | 0.91 |
| 5.75 | 0.83 | 1.12 | 1.15 | 0.91 | 1.02 | 1.08 | 0.89 | 0.90 | 1.04 | 0.95 | 0.92 | 0.90 | 0.92 | 0.81 | 0.75 | 1.36 | 1.16 | 1.07 | 1.02 | 1.05 | 0.91 |
| 5.85 | 0.85 | 1.10 | 1.18 | 0.87 | 0.98 | 1.03 | 0.95 | 0.93 | 1.09 | 1.04 | 0.92 | 0.91 | 0.99 | 0.84 | 0.82 | 1.22 | 1.16 | 1.14 | 0.98 | 1.06 | 1.01 |
| 5.95 | 0.88 | 1.05 | 1.12 | 0.87 | 0.97 | 1.00 | 0.99 | 0.94 | 1.13 | 1.07 | 1.00 | 0.90 | 0.99 | 0.92 | 0.83 | 1.23 | 1.16 | 1.13 | 1.08 | 1.12 | 1.07 |

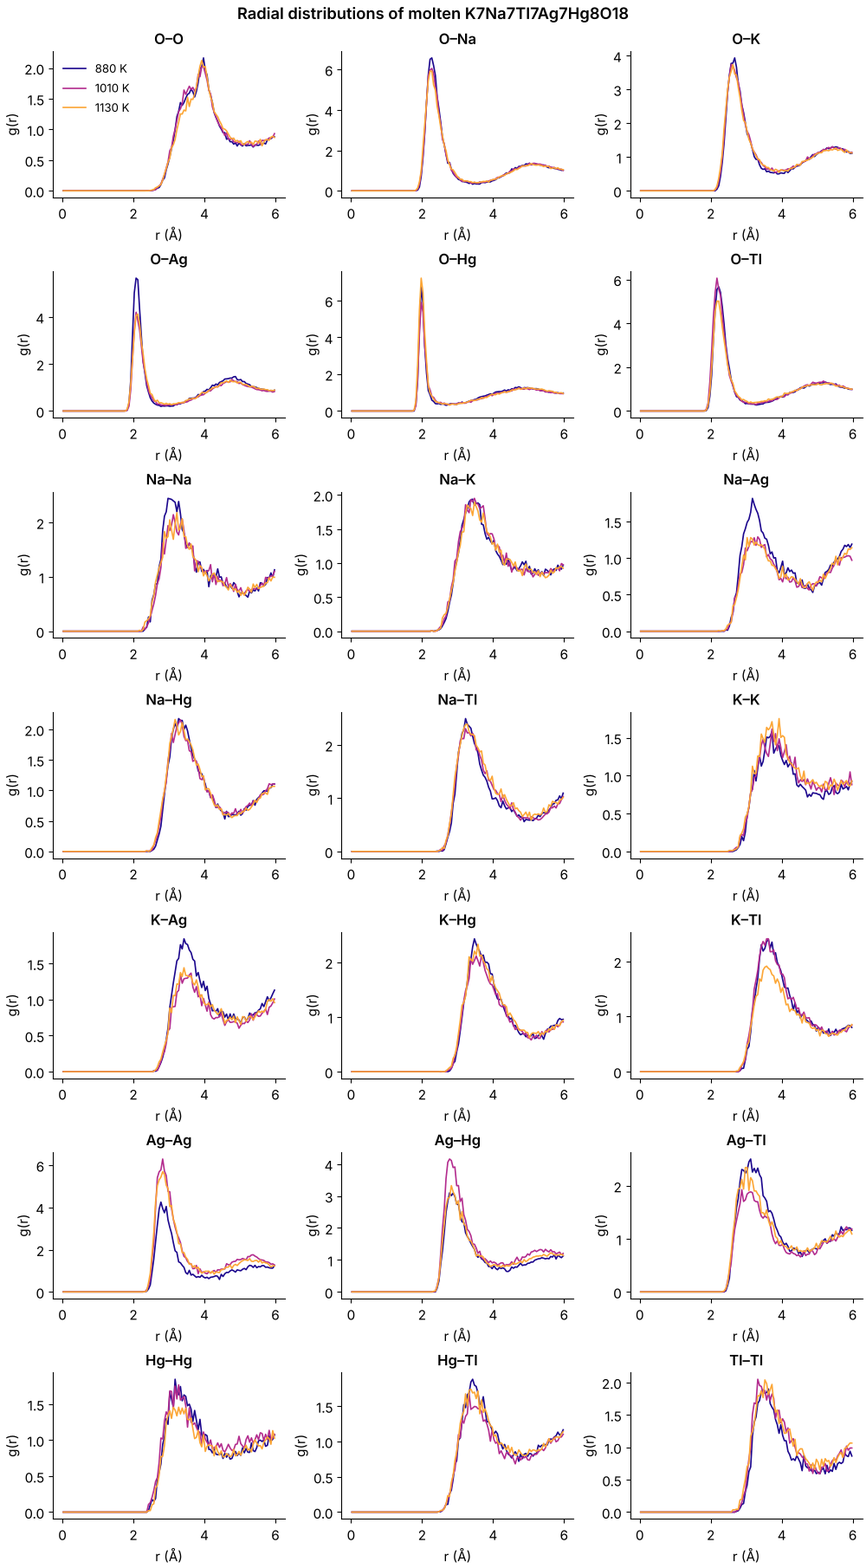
The radial distribution of each pair of elements in molten K7Na7Tl7Ag7Hg8O18, at 880, 1010 and 1130 K.

The number of neighbours is the integral of 4πr²ρ g(r) out to the minimum after the first peak, on the finer steps. A peak under 0.8 doesn't count, and a pair is left out unless g(r), smoothed, then falls to under 1 and under 0.6 of the peak within the range gathered.

| T (K) | Pair | Peak (Å) | Height | Minimum (Å) | Of the second round the first | Of the first round the second |
| --- | --- | --- | --- | --- | --- | --- |
| 880 | O–O | 3.98 | 2.2 | 5.40 | 8.90 | 8.90 |
| 1010 | O–O | 3.93 | 2.0 | 5.40 | 8.99 | 8.99 |
| 1130 | O–O | 3.93 | 2.1 | 5.15 | 7.80 | 7.80 |
| 880 | O–Na | 2.27 | 6.6 | 3.55 | 1.48 | 3.80 |
| 1010 | O–Na | 2.27 | 6.0 | 3.50 | 1.43 | 3.68 |
| 1130 | O–Na | 2.27 | 5.9 | 3.55 | 1.42 | 3.66 |
| 880 | O–K | 2.68 | 3.9 | 3.95 | 1.62 | 4.18 |
| 1010 | O–K | 2.58 | 3.7 | 3.90 | 1.64 | 4.21 |
| 1130 | O–K | 2.62 | 3.7 | 3.95 | 1.63 | 4.19 |
| 880 | O–Ag | 2.08 | 5.7 | 3.05 | 0.63 | 1.63 |
| 1010 | O–Ag | 2.08 | 4.2 | 2.95 | 0.53 | 1.35 |
| 1130 | O–Ag | 2.12 | 4.1 | 3.10 | 0.59 | 1.52 |
| 880 | O–Hg | 1.98 | 6.7 | 2.70 | 0.53 | 1.19 |
| 1010 | O–Hg | 1.98 | 5.9 | 2.80 | 0.56 | 1.26 |
| 1130 | O–Hg | 1.98 | 7.2 | 2.80 | 0.63 | 1.41 |
| 880 | O–Tl | 2.23 | 5.7 | 3.30 | 1.01 | 2.60 |
| 1010 | O–Tl | 2.18 | 6.1 | 3.25 | 1.03 | 2.65 |
| 1130 | O–Tl | 2.23 | 5.0 | 3.20 | 0.91 | 2.35 |
| 880 | Na–Na | 2.98 | 2.4 | 5.20 | 3.41 | 3.41 |
| 1010 | Na–Na | 3.12 | 2.1 | 5.15 | 3.18 | 3.18 |
| 1130 | Na–Na | 3.23 | 2.2 | 5.10 | 3.02 | 3.02 |
| 880 | Na–K | 3.43 | 1.9 | 5.35 | 3.54 | 3.54 |
| 1010 | Na–K | 3.48 | 2.0 | 5.20 | 3.33 | 3.33 |
| 1130 | Na–K | 3.48 | 1.9 | 5.50 | 3.70 | 3.70 |
| 880 | Na–Ag | 3.18 | 1.8 | 4.90 | 2.18 | 2.18 |
| 1010 | Na–Ag | 3.33 | 1.3 | 4.75 | 1.72 | 1.72 |
| 1130 | Na–Ag | 3.12 | 1.3 | 4.90 | 1.86 | 1.86 |
| 880 | Na–Hg | 3.28 | 2.2 | 4.70 | 2.70 | 2.36 |
| 1010 | Na–Hg | 3.33 | 2.2 | 4.75 | 2.71 | 2.37 |
| 1130 | Na–Hg | 3.18 | 2.2 | 4.85 | 2.81 | 2.46 |
| 880 | Na–Tl | 3.23 | 2.5 | 5.00 | 2.77 | 2.77 |
| 1010 | Na–Tl | 3.23 | 2.3 | 5.30 | 3.25 | 3.25 |
| 1130 | Na–Tl | 3.28 | 2.4 | 5.10 | 3.11 | 3.11 |
| 880 | K–K | 3.73 | 1.6 | 5.15 | 2.59 | 2.59 |
| 1010 | K–K | 3.73 | 1.6 | 5.15 | 2.78 | 2.78 |
| 1130 | K–K | 3.73 | 1.7 | 5.15 | 2.90 | 2.90 |
| 880 | K–Ag | 3.43 | 1.8 | 5.05 | 2.58 | 2.58 |
| 1010 | K–Ag | 3.62 | 1.4 | 5.00 | 2.07 | 2.07 |
| 1130 | K–Ag | 3.43 | 1.4 | 5.00 | 2.17 | 2.17 |
| 880 | K–Hg | 3.48 | 2.4 | 5.20 | 3.71 | 3.24 |
| 1010 | K–Hg | 3.53 | 2.1 | 5.10 | 3.39 | 2.97 |
| 1130 | K–Hg | 3.58 | 2.3 | 5.05 | 3.49 | 3.05 |
| 880 | K–Tl | 3.62 | 2.4 | 5.40 | 3.74 | 3.74 |
| 1010 | K–Tl | 3.58 | 2.4 | 5.40 | 3.80 | 3.80 |
| 1130 | K–Tl | 3.58 | 1.9 | 5.35 | 3.16 | 3.16 |
| 880 | Ag–Ag | 2.78 | 4.3 | 4.15 | 2.03 | 2.03 |
| 1010 | Ag–Ag | 2.83 | 6.3 | 4.10 | 2.97 | 2.97 |
| 1130 | Ag–Ag | 2.83 | 5.7 | 4.30 | 3.10 | 3.10 |
| 880 | Ag–Hg | 2.78 | 3.1 | 4.45 | 2.57 | 2.25 |
| 1010 | Ag–Hg | 2.78 | 4.2 | 4.40 | 3.06 | 2.68 |
| 1130 | Ag–Hg | 2.83 | 3.3 | 4.25 | 2.40 | 2.10 |
| 880 | Ag–Tl | 3.12 | 2.5 | 4.60 | 2.58 | 2.58 |
| 1010 | Ag–Tl | 3.12 | 1.9 | 4.50 | 2.00 | 2.00 |
| 1130 | Ag–Tl | 3.03 | 2.3 | 4.60 | 2.31 | 2.31 |
| 880 | Hg–Hg | 3.18 | 1.8 | 4.75 | 2.61 | 2.61 |
| 1010 | Hg–Hg | 3.28 | 1.8 | 4.60 | 2.43 | 2.43 |
| 1130 | Hg–Hg | 3.28 | 1.5 | 4.70 | 2.28 | 2.28 |
| 880 | Hg–Tl | 3.43 | 1.9 | 4.75 | 2.28 | 2.61 |
| 1010 | Hg–Tl | 3.33 | 1.7 | 4.65 | 1.95 | 2.23 |
| 1130 | Hg–Tl | 3.38 | 1.7 | 4.90 | 2.43 | 2.78 |
| 880 | Tl–Tl | 3.62 | 1.9 | 5.05 | 2.48 | 2.48 |
| 1010 | Tl–Tl | 3.33 | 2.0 | 5.05 | 2.77 | 2.77 |
| 1130 | Tl–Tl | 3.53 | 2.0 | 4.85 | 2.53 | 2.53 |

## Diffusion

The mean squared displacement of O, in Å²:

| Time (ps) | 880 K | 1010 K | 1130 K |
| --- | --- | --- | --- |
| 0.1 | 0.28 | 0.36 | 0.42 |
| 0.2 | 0.43 | 0.57 | 0.69 |
| 0.3 | 0.59 | 0.78 | 0.96 |
| 0.4 | 0.72 | 0.97 | 1.21 |
| 0.7 | 0.99 | 1.40 | 1.83 |
| 1.2 | 1.30 | 1.94 | 2.66 |
| 1.9 | 1.64 | 2.56 | 3.70 |
| 3.1 | 2.13 | 3.57 | 5.43 |
| 5.0 | 2.85 | 5.03 | 7.98 |
| 7.5 | 3.78 | 6.84 | 10.93 |
| 10.0 | 4.69 | 8.63 | 13.73 |
| 12.5 | 5.55 | 10.31 | 16.46 |
| 15.0 | 6.50 | 11.80 | 19.05 |
| 17.5 | 7.36 | 13.55 | 21.48 |
| 20.0 | 8.41 | 14.96 | 23.55 |

The mean squared displacement of Na, in Å²:

| Time (ps) | 880 K | 1010 K | 1130 K |
| --- | --- | --- | --- |
| 0.1 | 0.41 | 0.49 | 0.56 |
| 0.2 | 0.54 | 0.70 | 0.83 |
| 0.3 | 0.68 | 0.90 | 1.08 |
| 0.4 | 0.80 | 1.09 | 1.32 |
| 0.7 | 1.10 | 1.56 | 1.97 |
| 1.2 | 1.44 | 2.21 | 2.91 |
| 1.9 | 1.84 | 3.00 | 4.12 |
| 3.1 | 2.45 | 4.29 | 6.18 |
| 5.0 | 3.41 | 6.31 | 9.38 |
| 7.5 | 4.80 | 8.82 | 13.08 |
| 10.0 | 6.04 | 11.20 | 17.04 |
| 12.5 | 7.52 | 13.50 | 20.91 |
| 15.0 | 8.82 | 15.43 | 25.03 |
| 17.5 | 10.17 | 17.77 | 28.81 |
| 20.0 | 11.68 | 19.56 | 32.82 |

The mean squared displacement of K, in Å²:

| Time (ps) | 880 K | 1010 K | 1130 K |
| --- | --- | --- | --- |
| 0.1 | 0.36 | 0.43 | 0.47 |
| 0.2 | 0.64 | 0.79 | 0.90 |
| 0.3 | 0.76 | 0.98 | 1.15 |
| 0.4 | 0.89 | 1.16 | 1.40 |
| 0.7 | 1.22 | 1.64 | 2.04 |
| 1.2 | 1.62 | 2.29 | 2.93 |
| 1.9 | 2.09 | 3.10 | 4.11 |
| 3.1 | 2.81 | 4.40 | 6.07 |
| 5.0 | 3.99 | 6.27 | 9.11 |
| 7.5 | 5.42 | 8.66 | 13.18 |
| 10.0 | 6.81 | 11.21 | 17.28 |
| 12.5 | 8.36 | 13.64 | 21.60 |
| 15.0 | 9.86 | 16.09 | 25.85 |
| 17.5 | 11.53 | 19.26 | 29.79 |
| 20.0 | 12.88 | 21.39 | 34.26 |

The mean squared displacement of Ag, in Å²:

| Time (ps) | 880 K | 1010 K | 1130 K |
| --- | --- | --- | --- |
| 0.1 | 0.15 | 0.18 | 0.20 |
| 0.2 | 0.39 | 0.45 | 0.53 |
| 0.3 | 0.56 | 0.67 | 0.80 |
| 0.4 | 0.69 | 0.85 | 1.04 |
| 0.7 | 0.98 | 1.28 | 1.66 |
| 1.2 | 1.35 | 1.86 | 2.58 |
| 1.9 | 1.73 | 2.56 | 3.75 |
| 3.1 | 2.31 | 3.74 | 5.66 |
| 5.0 | 3.23 | 5.59 | 8.64 |
| 7.5 | 4.34 | 7.89 | 12.26 |
| 10.0 | 5.66 | 10.10 | 15.73 |
| 12.5 | 6.93 | 12.16 | 18.91 |
| 15.0 | 8.42 | 14.36 | 22.12 |
| 17.5 | 9.68 | 16.46 | 25.83 |
| 20.0 | 11.19 | 18.59 | 29.03 |

The mean squared displacement of Hg, in Å²:

| Time (ps) | 880 K | 1010 K | 1130 K |
| --- | --- | --- | --- |
| 0.1 | 0.09 | 0.11 | 0.12 |
| 0.2 | 0.30 | 0.35 | 0.39 |
| 0.3 | 0.53 | 0.61 | 0.69 |
| 0.4 | 0.73 | 0.85 | 0.97 |
| 0.7 | 1.16 | 1.38 | 1.61 |
| 1.2 | 1.61 | 2.02 | 2.44 |
| 1.9 | 2.09 | 2.76 | 3.50 |
| 3.1 | 2.80 | 3.88 | 5.27 |
| 5.0 | 3.92 | 5.55 | 7.99 |
| 7.5 | 5.49 | 7.82 | 11.04 |
| 10.0 | 6.96 | 10.25 | 13.89 |
| 12.5 | 8.54 | 12.48 | 16.50 |
| 15.0 | 10.13 | 14.67 | 19.01 |
| 17.5 | 11.53 | 17.12 | 21.49 |
| 20.0 | 13.19 | 19.96 | 23.96 |

The mean squared displacement of Tl, in Å²:

| Time (ps) | 880 K | 1010 K | 1130 K |
| --- | --- | --- | --- |
| 0.1 | 0.09 | 0.11 | 0.12 |
| 0.2 | 0.27 | 0.33 | 0.38 |
| 0.3 | 0.46 | 0.56 | 0.66 |
| 0.4 | 0.61 | 0.77 | 0.92 |
| 0.7 | 0.93 | 1.24 | 1.54 |
| 1.2 | 1.24 | 1.82 | 2.33 |
| 1.9 | 1.56 | 2.50 | 3.32 |
| 3.1 | 2.08 | 3.60 | 5.03 |
| 5.0 | 2.85 | 5.23 | 7.67 |
| 7.5 | 3.80 | 7.31 | 10.79 |
| 10.0 | 4.75 | 9.37 | 13.84 |
| 12.5 | 5.75 | 11.22 | 16.65 |
| 15.0 | 6.71 | 13.21 | 19.14 |
| 17.5 | 7.62 | 15.09 | 21.67 |
| 20.0 | 8.55 | 16.65 | 23.76 |

D is a sixth of the slope between a tenth and four tenths of the run, with an error from resampling the atoms. The table has it in 10⁻⁵ cm²/s, which is a tenth of an Å²/ps.

| Element | 880 K | 1010 K | 1130 K |
| --- | --- | --- | --- |
| O | 0.61 ± 0.04 | 1.10 ± 0.07 | 1.74 ± 0.10 |
| Na | 0.91 ± 0.11 | 1.47 ± 0.14 | 2.61 ± 0.27 |
| K | 1.00 ± 0.09 | 1.70 ± 0.16 | 2.79 ± 0.34 |
| Ag | 0.89 ± 0.09 | 1.44 ± 0.15 | 2.25 ± 0.18 |
| Hg | 1.03 ± 0.12 | 1.58 ± 0.17 | 1.76 ± 0.19 |
| Tl | 0.64 ± 0.06 | 1.28 ± 0.13 | 1.79 ± 0.14 |

## Ionic conductivity

If the ions moved independently with their nominal charges, σ would be Σ N q² D / (V kT), which is 16.02 S/cm when q is in e, D in Å²/ps, V in Å³ and kT in eV. At 880 K that is 16.02 × (144 × 2² × 0.0611 + 56 × 1² × 0.0913 + 56 × 1² × 0.0998 + 56 × 1² × 0.0889 + 64 × 1² × 0.1025 + 56 × 1² × 0.0635)/(9978 × 0.0758) = 1.29 S/cm. Ions that are bound in a complex move together and carry less. So the second value uses the growth of the squared total dipole, Σ q r, between 1 and 3 ps, in the place of 6 t Σ N q² D. Its error is from five blocks.

| T (K) | Independent (S/cm) | Dipole's growth over 6 t V (e²/Å ps) | Together (S/cm) |
| --- | --- | --- | --- |
| 880 | 1.29 ± 0.05 | 4.84e-3 ± 8.35e-4 | 1.02 ± 0.18 |
| 1010 | 1.96 ± 0.08 | 1.42e-2 ± 3.71e-3 | 2.62 ± 0.68 |
| 1130 | 2.64 ± 0.10 | 1.34e-2 ± 1.79e-3 | 2.20 ± 0.29 |

## Viscosity

The viscosity is V/kT times the integral of a shear stress's correlation with itself. Five independent shear stresses were followed, each in two halves of the run, and the error is the standard error of those ten. The table has the integral in mPa s against its upper limit.

| Limit (ps) | 880 K | 1010 K | 1130 K |
| --- | --- | --- | --- |
| 0.2 | 1.59 ± 0.17 | 1.41 ± 0.10 | 1.25 ± 0.06 |
| 0.4 | 2.43 ± 0.33 | 2.06 ± 0.21 | 1.66 ± 0.12 |
| 0.6 | 3.12 ± 0.47 | 2.49 ± 0.32 | 2.03 ± 0.17 |
| 0.8 | 3.78 ± 0.59 | 2.81 ± 0.42 | 2.32 ± 0.22 |
| 1.0 | 4.33 ± 0.69 | 3.12 ± 0.54 | 2.48 ± 0.25 |
| 1.2 | 4.79 ± 0.80 | 3.48 ± 0.65 | 2.62 ± 0.26 |
| 1.4 | 5.25 ± 0.92 | 3.79 ± 0.76 | 2.78 ± 0.28 |
| 1.6 | 5.77 ± 1.04 | 4.05 ± 0.85 | 2.87 ± 0.30 |
| 1.8 | 6.31 ± 1.13 | 4.22 ± 0.93 | 2.98 ± 0.30 |
| 2.0 | 6.80 ± 1.21 | 4.37 ± 1.00 | 3.10 ± 0.31 |
| 2.2 | 7.23 ± 1.33 | 4.57 ± 1.06 | 3.19 ± 0.33 |
| 2.4 | 7.66 ± 1.46 | 4.77 ± 1.09 | 3.21 ± 0.35 |
| 2.6 | 8.09 ± 1.58 | 4.95 ± 1.12 | 3.28 ± 0.38 |
| 2.8 | 8.49 ± 1.69 | 5.03 ± 1.17 | 3.35 ± 0.40 |
| 3.0 | 8.83 ± 1.79 | 5.14 ± 1.24 | 3.36 ± 0.43 |
| 3.2 | 9.06 ± 1.91 | 5.25 ± 1.30 | 3.38 ± 0.46 |
| 3.4 | 9.25 ± 2.05 | 5.40 ± 1.34 | 3.37 ± 0.49 |
| 3.6 | 9.50 ± 2.17 | 5.52 ± 1.37 | 3.31 ± 0.51 |
| 3.8 | 9.78 ± 2.29 | 5.67 ± 1.38 | 3.27 ± 0.55 |
| 4.0 | 10.01 ± 2.43 | 5.84 ± 1.40 | 3.27 ± 0.60 |

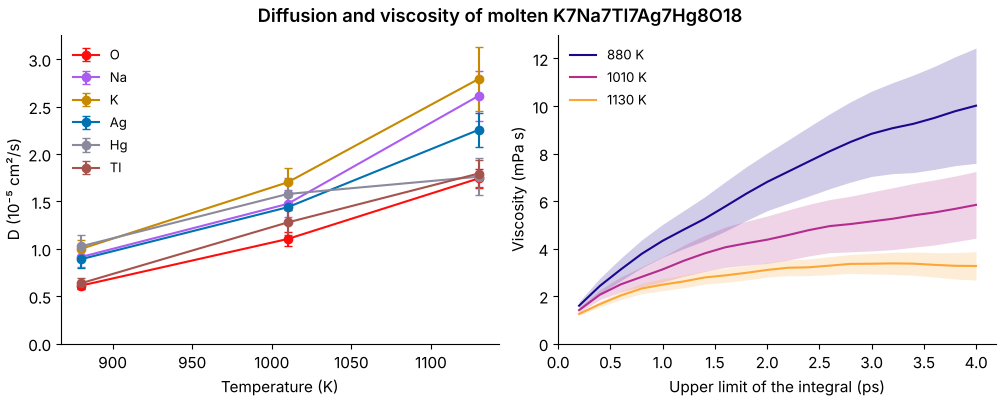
Each element's diffusion coefficient in molten K7Na7Tl7Ag7Hg8O18 against temperature (left), and the Green–Kubo integral of its shear stress with its standard error (right). Its noise grows with the limit, so a viscosity is read from the first stretch that rises by under 15%, if there is one, and leaves out any later drift.

Noise grows with the limit, so the value taken is the mean over the first stretch, from 0.6, 1, 1.4 or 2 ps to twice that, in which the integral rises by under 15%. Half that stretch's change is added to its error in quadrature. Failing such a stretch the last is used, and gives only a lower limit if the rise is larger than the error. At 880 K it is over 8.61 ± 2.42 mPa s, from 2 to 4 ps. At 1010 K it is over 5.14 ± 1.43 mPa s, from 2 to 4 ps. At 1130 K it is 3.28 ± 0.45 mPa s, from 2 to 4 ps.
